# Absorption with the atoms in motion: Cs3K4Hg9Au2Cl27, polymorph F1

The nominal charges in Cs3K4Hg9Au2Cl27 are Cs +1, K +1, Hg +2, Au +1 and Cl -1.

## Absorption with the atoms in motion, of Cs3K4Hg9Au2Cl27 in polymorph F1

Structure: F1-1 (P1), 45 atoms, which stands for 51% of the polymorph's weight at 300 K; these results are for that ordering alone

Displacing a supercell's atoms lets light drive transitions that the static crystal forbids, by momentum or by symmetry, and it shifts and smears the allowed ones. So the independent-particle spectrum of the main supercell of 90 atoms, from the calculation of the gap against temperature, is compared at rest and as displaced for 300 K. Each is VASP's, in r²SCAN+rVV10 at the held density, on a 2×2×2 mesh of 4 distinct wave vectors, with Gaussians of 0.1 eV. It is used up to 6.86 eV, within which the empty bands cover every transition. The density comes from one wave vector and the mesh need not have the crystal's symmetry, so directions that should be alike can differ a little.

### At rest

The least gap on the mesh is 2.8571 eV. VASP printed these diagonal components:

```
  frequency dependent IMAGINARY DIELECTRIC FUNCTION (independent particle, no local field effects) density-density
     E(ev)      X         Y         Z
    2.000000    0.000000    0.000000    0.000000
    2.100000    0.000000    0.000000    0.000000
    2.200000    0.000000    0.000000    0.000000
    2.300000    0.000000    0.000000    0.000000
    2.400000    0.000000    0.000000    0.000000
    2.500000    0.000000    0.000000    0.000000
    2.600000    0.000001    0.000001    0.000004
    2.700000    0.000166    0.000112    0.000488
    2.800000    0.004205    0.002598    0.008755
    2.900000    0.025519    0.015967    0.031664
    3.000000    0.046348    0.042928    0.059658
    3.100000    0.075552    0.108207    0.109812
    3.200000    0.184506    0.270468    0.215381
    3.300000    0.299973    0.371632    0.354169
    3.400000    0.438959    0.510381    0.525714
    3.500000    0.592018    0.891370    0.684779
    3.600000    0.816844    1.184467    0.980024
    3.700000    1.042445    1.524254    1.211908
    3.800000    1.275900    1.829219    1.385120
    3.900000    1.310637    1.654282    1.488648
    4.000000    1.351130    1.381091    1.472330
    4.100000    1.386770    1.462649    1.476653
    4.200000    1.460273    1.497428    1.397645
    4.300000    1.667049    1.386923    1.410217
    4.400000    1.765527    1.232929    1.392968
    4.500000    1.823216    1.197207    1.390858
    4.600000    1.788306    1.169652    1.394641
    4.700000    1.548115    1.067740    1.389284
    4.800000    1.551743    1.046064    1.394772
    4.900000    1.610293    1.093822    1.374825
    5.000000    1.560236    1.077175    1.337994
    5.100000    1.659930    1.086517    1.209061
    5.200000    1.868787    1.254784    1.226194
    5.300000    2.382316    1.133656    1.512206
    5.400000    3.296660    1.091801    1.960552
    5.500000    3.807304    1.405054    2.179159
    5.600000    3.986134    1.506215    2.438161
    5.700000    4.447221    1.492420    2.654265
    5.800000    5.515899    1.987854    3.136156
    5.900000    6.856947    2.551048    4.003366
    6.000000    8.097564    3.277828    4.504683
    6.100000    8.377204    3.777310    4.420487
    6.200000    7.197173    3.591951    4.087935
    6.300000    5.924967    2.944991    3.833681
    6.400000    5.614869    2.595939    3.692346
    6.500000    5.395217    2.484515    3.461554
    6.600000    4.723481    2.570938    3.231450
    6.700000    3.935455    2.674814    3.066121
    6.800000    3.860912    2.958036    3.014544
```

### At 300 K, pattern 1, forward

The least gap on the mesh is 2.2149 eV. VASP printed these diagonal components:

```
  frequency dependent IMAGINARY DIELECTRIC FUNCTION (independent particle, no local field effects) density-density
     E(ev)      X         Y         Z
    2.000000    0.000113    0.000028    0.000003
    2.100000    0.003430    0.000816    0.000092
    2.200000    0.014708    0.003354    0.000527
    2.300000    0.010676    0.002359    0.000824
    2.400000    0.008974    0.004104    0.001958
    2.500000    0.019097    0.021986    0.012735
    2.600000    0.044045    0.066815    0.050989
    2.700000    0.097774    0.116117    0.116143
    2.800000    0.195572    0.229164    0.222540
    2.900000    0.252827    0.297178    0.291436
    3.000000    0.307749    0.436068    0.402123
    3.100000    0.405466    0.587013    0.582765
    3.200000    0.550155    0.793080    0.734635
    3.300000    0.670716    1.164984    0.897703
    3.400000    0.800449    1.343907    0.968402
    3.500000    0.969502    1.512216    0.979100
    3.600000    1.212469    1.525118    1.088859
    3.700000    1.292942    1.423172    1.344414
    3.800000    1.246372    1.376673    1.465201
    3.900000    1.302490    1.275103    1.478858
    4.000000    1.432894    1.299099    1.457005
    4.100000    1.526748    1.275802    1.350776
    4.200000    1.519385    1.191470    1.311828
    4.300000    1.620779    1.152734    1.356217
    4.400000    1.802194    1.065583    1.421283
    4.500000    1.838525    1.043125    1.477093
    4.600000    1.849492    1.126481    1.481017
    4.700000    1.847331    1.105121    1.491842
    4.800000    1.987620    1.091941    1.503987
    4.900000    2.124546    1.161942    1.554480
    5.000000    2.552092    1.236689    1.686996
    5.100000    2.990020    1.267775    1.903734
    5.200000    3.358979    1.241167    2.157263
    5.300000    3.360941    1.254261    2.074019
    5.400000    3.480535    1.340701    2.112570
    5.500000    4.195053    1.439571    2.515914
    5.600000    4.586459    1.665438    2.788959
    5.700000    4.671291    1.926315    2.831265
    5.800000    5.190549    2.199246    3.037891
    5.900000    6.038274    2.641866    3.359111
    6.000000    6.477285    2.942885    3.540163
    6.100000    6.315342    3.037380    3.528413
    6.200000    5.756643    2.986559    3.544786
    6.300000    5.102888    2.834276    3.537597
    6.400000    4.891817    2.667703    3.437524
    6.500000    4.586071    2.683981    3.263242
    6.600000    4.123277    2.970450    3.042571
    6.700000    4.085326    3.071653    2.964034
    6.800000    3.810453    3.025393    2.889140
```

### At 300 K, pattern 1, reversed

The least gap on the mesh is 2.5818 eV. VASP printed these diagonal components:

```
  frequency dependent IMAGINARY DIELECTRIC FUNCTION (independent particle, no local field effects) density-density
     E(ev)      X         Y         Z
    2.000000    0.000000    0.000000    0.000000
    2.100000    0.000000    0.000000    0.000000
    2.200000    0.000000    0.000000    0.000000
    2.300000    0.000001    0.000001    0.000002
    2.400000    0.000132    0.000199    0.000291
    2.500000    0.005318    0.005457    0.007368
    2.600000    0.043225    0.030782    0.038998
    2.700000    0.119389    0.080505    0.084082
    2.800000    0.190539    0.188794    0.132641
    2.900000    0.263064    0.316930    0.205539
    3.000000    0.351410    0.394667    0.324584
    3.100000    0.459851    0.551260    0.455089
    3.200000    0.529555    0.715938    0.519385
    3.300000    0.623875    0.855086    0.617662
    3.400000    0.813202    0.996054    0.752717
    3.500000    1.011190    1.112054    0.879744
    3.600000    1.144717    1.111770    0.990077
    3.700000    1.280573    1.118743    1.201684
    3.800000    1.312934    1.134431    1.329042
    3.900000    1.333418    1.148529    1.374690
    4.000000    1.396991    1.139667    1.440249
    4.100000    1.480753    1.162453    1.424192
    4.200000    1.525282    1.147807    1.433488
    4.300000    1.628382    1.145169    1.514241
    4.400000    1.771251    1.199281    1.490829
    4.500000    1.828911    1.222960    1.517805
    4.600000    1.963802    1.287667    1.515666
    4.700000    1.981305    1.271363    1.450491
    4.800000    1.903573    1.165892    1.414719
    4.900000    2.024782    1.110427    1.471970
    5.000000    2.440961    1.164550    1.660504
    5.100000    2.877003    1.271573    1.853649
    5.200000    3.408993    1.391857    2.005971
    5.300000    3.654995    1.520470    2.077549
    5.400000    3.707243    1.628596    2.220517
    5.500000    4.072364    1.742598    2.555172
    5.600000    4.735351    1.973923    2.779009
    5.700000    5.318715    2.215580    3.062593
    5.800000    5.792788    2.382264    3.236078
    5.900000    6.242065    2.555672    3.509296
    6.000000    6.463353    2.897238    3.587944
    6.100000    5.935567    3.164261    3.538389
    6.200000    5.153145    3.022974    3.329860
    6.300000    4.928035    2.847157    3.256544
    6.400000    4.862423    2.682973    3.243570
    6.500000    4.770680    2.603856    3.161293
    6.600000    4.822004    2.691976    3.177338
    6.700000    4.727373    2.884283    3.200492
    6.800000    4.120937    2.924892    3.032928
```

### At 300 K, pattern 2, forward

The least gap on the mesh is 2.5983 eV. VASP printed these diagonal components:

```
  frequency dependent IMAGINARY DIELECTRIC FUNCTION (independent particle, no local field effects) density-density
     E(ev)      X         Y         Z
    2.000000    0.000000    0.000000    0.000000
    2.100000    0.000000    0.000000    0.000000
    2.200000    0.000000    0.000000    0.000000
    2.300000    0.000001    0.000000    0.000002
    2.400000    0.000102    0.000053    0.000345
    2.500000    0.002462    0.001563    0.008473
    2.600000    0.012663    0.013488    0.038413
    2.700000    0.029615    0.045158    0.069664
    2.800000    0.087005    0.111087    0.110975
    2.900000    0.176930    0.247994    0.141142
    3.000000    0.258521    0.387552    0.213140
    3.100000    0.370372    0.448854    0.384794
    3.200000    0.480730    0.556429    0.631432
    3.300000    0.619955    0.701937    0.917573
    3.400000    0.784776    0.875288    1.039707
    3.500000    0.908155    1.180505    1.218583
    3.600000    1.080115    1.389992    1.384173
    3.700000    1.402177    1.421545    1.425304
    3.800000    1.496188    1.463597    1.368639
    3.900000    1.465520    1.447924    1.387539
    4.000000    1.526490    1.394817    1.386568
    4.100000    1.566934    1.371552    1.360543
    4.200000    1.645120    1.375815    1.333321
    4.300000    1.701733    1.419418    1.353850
    4.400000    1.749878    1.478236    1.420119
    4.500000    1.842959    1.384729    1.497819
    4.600000    1.918110    1.318788    1.484056
    4.700000    1.937716    1.311145    1.459784
    4.800000    2.028779    1.278276    1.535445
    4.900000    2.030740    1.267873    1.547554
    5.000000    2.263063    1.241804    1.592801
    5.100000    2.694415    1.259015    1.736365
    5.200000    3.450178    1.297795    2.134442
    5.300000    4.026556    1.393225    2.394105
    5.400000    4.223541    1.471887    2.374478
    5.500000    4.682885    1.669377    2.548321
    5.600000    5.138468    1.993737    2.845522
    5.700000    4.985695    2.279826    2.969122
    5.800000    5.014325    2.404506    2.849772
    5.900000    4.783104    2.485564    2.637364
    6.000000    4.763223    2.626329    2.618112
    6.100000    4.951369    2.785546    2.847920
    6.200000    4.964909    2.886934    2.987065
    6.300000    4.754982    2.701636    3.150842
    6.400000    4.761028    2.492151    3.248793
    6.500000    4.995743    2.579185    3.386426
    6.600000    4.925732    2.754761    3.252290
    6.700000    4.798305    3.093474    3.151326
    6.800000    4.747353    3.328508    3.198912
```

### At 300 K, pattern 2, reversed

The least gap on the mesh is 2.5938 eV. VASP printed these diagonal components:

```
  frequency dependent IMAGINARY DIELECTRIC FUNCTION (independent particle, no local field effects) density-density
     E(ev)      X         Y         Z
    2.000000    0.000000    0.000000    0.000000
    2.100000    0.000000    0.000000    0.000000
    2.200000    0.000000    0.000000    0.000000
    2.300000    0.000000    0.000000    0.000000
    2.400000    0.000034    0.000048    0.000068
    2.500000    0.001794    0.001966    0.002208
    2.600000    0.018838    0.015595    0.015469
    2.700000    0.063198    0.038724    0.042723
    2.800000    0.132664    0.071374    0.094901
    2.900000    0.215682    0.173481    0.184132
    3.000000    0.362000    0.399536    0.307769
    3.100000    0.495882    0.604508    0.458493
    3.200000    0.605199    0.766360    0.582888
    3.300000    0.856780    0.996973    0.746532
    3.400000    1.009838    1.232200    0.925695
    3.500000    1.064484    1.406204    1.054487
    3.600000    1.222265    1.393374    1.213480
    3.700000    1.423129    1.451417    1.342161
    3.800000    1.588027    1.495282    1.407511
    3.900000    1.540262    1.498004    1.445959
    4.000000    1.544738    1.526384    1.589525
    4.100000    1.664176    1.527692    1.685023
    4.200000    1.674018    1.394890    1.530134
    4.300000    1.741659    1.274946    1.335785
    4.400000    1.801427    1.232002    1.262321
    4.500000    1.782306    1.148241    1.307728
    4.600000    1.775383    1.114716    1.351104
    4.700000    1.887069    1.071263    1.438602
    4.800000    2.145895    1.052329    1.563192
    4.900000    2.421190    1.157446    1.668600
    5.000000    2.702522    1.222774    1.778299
    5.100000    3.037067    1.279366    1.918498
    5.200000    3.506377    1.267697    2.053186
    5.300000    3.987473    1.241318    2.374968
    5.400000    4.357423    1.281514    2.560929
    5.500000    4.658581    1.494449    2.775681
    5.600000    5.090092    1.765725    2.959564
    5.700000    5.345536    1.959219    2.919364
    5.800000    5.823290    2.105858    3.040575
    5.900000    5.675014    2.408879    3.207651
    6.000000    5.080597    2.814176    3.344360
    6.100000    5.010946    3.116663    3.427376
    6.200000    5.060564    3.092183    3.379895
    6.300000    4.831163    2.824001    3.286280
    6.400000    4.349812    2.537763    3.166682
    6.500000    3.968745    2.397501    3.055751
    6.600000    4.089426    2.501161    3.114937
    6.700000    4.278367    2.585953    3.236072
    6.800000    4.168951    2.623683    3.216756
```

### The onset and the weight

VASP's data file has the same curves more finely. Averaged over the three directions, over steps of 0.02 eV, and over each pair of arrangements, they are:

```
E (eV), at rest, pattern 1, pattern 2
2.02 0.0000 0.0001 0.0000
2.04 0.0000 0.0001 0.0000
2.06 0.0000 0.0002 0.0000
2.08 0.0000 0.0004 0.0000
2.10 0.0000 0.0007 0.0000
2.12 0.0000 0.0011 0.0000
2.14 0.0000 0.0016 0.0000
2.16 0.0000 0.0022 0.0000
2.18 0.0000 0.0027 0.0000
2.20 0.0000 0.0031 0.0000
2.22 0.0000 0.0033 0.0000
2.24 0.0000 0.0033 0.0000
2.26 0.0000 0.0030 0.0000
2.28 0.0000 0.0027 0.0000
2.30 0.0000 0.0023 0.0000
2.32 0.0000 0.0020 0.0000
2.34 0.0000 0.0019 0.0000
2.36 0.0000 0.0019 0.0000
2.38 0.0000 0.0022 0.0000
2.40 0.0000 0.0026 0.0001
2.42 0.0000 0.0034 0.0003
2.44 0.0000 0.0045 0.0005
2.46 0.0000 0.0062 0.0010
2.48 0.0000 0.0087 0.0018
2.50 0.0000 0.0121 0.0031
2.52 0.0000 0.0166 0.0050
2.54 0.0000 0.0223 0.0075
2.56 0.0000 0.0292 0.0108
2.58 0.0000 0.0371 0.0147
2.60 0.0000 0.0458 0.0191
2.62 0.0000 0.0553 0.0240
2.64 0.0000 0.0655 0.0293
2.66 0.0000 0.0765 0.0350
2.68 0.0001 0.0887 0.0413
2.70 0.0003 0.1024 0.0482
2.72 0.0005 0.1179 0.0562
2.74 0.0011 0.1352 0.0654
2.76 0.0019 0.1540 0.0759
2.78 0.0033 0.1736 0.0879
2.80 0.0052 0.1931 0.1014
2.82 0.0079 0.2116 0.1164
2.84 0.0112 0.2284 0.1327
2.86 0.0151 0.2436 0.1504
2.88 0.0196 0.2575 0.1694
2.90 0.0244 0.2712 0.1900
2.92 0.0293 0.2859 0.2123
2.94 0.0343 0.3026 0.2367
2.96 0.0393 0.3220 0.2632
2.98 0.0443 0.3444 0.2916
3.00 0.0497 0.3696 0.3214
3.02 0.0556 0.3969 0.3517
3.04 0.0628 0.4252 0.3814
3.06 0.0717 0.4535 0.4095
3.08 0.0832 0.4808 0.4358
3.10 0.0981 0.5068 0.4605
3.12 0.1169 0.5318 0.4846
3.14 0.1399 0.5566 0.5097
3.16 0.1662 0.5824 0.5374
3.18 0.1946 0.6102 0.5687
3.20 0.2234 0.6406 0.6041
3.22 0.2508 0.6732 0.6430
3.24 0.2759 0.7070 0.6842
3.26 0.2988 0.7409 0.7261
3.28 0.3203 0.7737 0.7672
3.30 0.3420 0.8049 0.8065
3.32 0.3656 0.8345 0.8436
3.34 0.3920 0.8628 0.8786
3.36 0.4219 0.8906 0.9122
3.38 0.4552 0.9182 0.9451
3.40 0.4919 0.9458 0.9779
3.42 0.5318 0.9733 1.0108
3.44 0.5749 1.0006 1.0438
3.46 0.6213 1.0272 1.0764
3.48 0.6707 1.0529 1.1081
3.50 0.7228 1.0772 1.1387
3.52 0.7768 1.1000 1.1680
3.54 0.8317 1.1211 1.1964
3.56 0.8866 1.1409 1.2243
3.58 0.9407 1.1599 1.2523
3.60 0.9937 1.1789 1.2806
3.62 1.0459 1.1985 1.3091
3.64 1.0978 1.2188 1.3373
3.66 1.1503 1.2394 1.3642
3.68 1.2042 1.2591 1.3889
3.70 1.2596 1.2767 1.4107
3.72 1.3157 1.2909 1.4292
3.74 1.3706 1.3011 1.4441
3.76 1.4211 1.3072 1.4558
3.78 1.4639 1.3100 1.4643
3.80 1.4959 1.3107 1.4697
3.82 1.5156 1.3106 1.4722
3.84 1.5227 1.3107 1.4721
3.86 1.5182 1.3118 1.4700
3.88 1.5045 1.3145 1.4669
3.90 1.4843 1.3190 1.4643
3.92 1.4610 1.3252 1.4637
3.94 1.4382 1.3331 1.4664
3.96 1.4192 1.3422 1.4728
3.98 1.4067 1.3518 1.4827
4.00 1.4020 1.3609 1.4948
4.02 1.4047 1.3683 1.5074
4.04 1.4128 1.3732 1.5185
4.06 1.4235 1.3751 1.5263
4.08 1.4339 1.3738 1.5299
4.10 1.4418 1.3700 1.5291
4.12 1.4465 1.3648 1.5245
4.14 1.4484 1.3594 1.5174
4.16 1.4488 1.3554 1.5090
4.18 1.4495 1.3537 1.5004
4.20 1.4519 1.3551 1.4923
4.22 1.4569 1.3597 1.4850
4.24 1.4642 1.3673 1.4789
4.26 1.4729 1.3775 1.4743
4.28 1.4814 1.3896 1.4717
4.30 1.4878 1.4029 1.4714
4.32 1.4905 1.4165 1.4734
4.34 1.4885 1.4294 1.4772
4.36 1.4823 1.4409 1.4820
4.38 1.4734 1.4506 1.4867
4.40 1.4640 1.4583 1.4906
4.42 1.4566 1.4645 1.4931
4.44 1.4535 1.4697 1.4943
4.46 1.4553 1.4749 1.4945
4.48 1.4617 1.4808 1.4943
4.50 1.4704 1.4882 1.4940
4.52 1.4785 1.4972 1.4938
4.54 1.4827 1.5078 1.4937
4.56 1.4800 1.5189 1.4937
4.58 1.4692 1.5292 1.4937
4.60 1.4505 1.5371 1.4937
4.62 1.4261 1.5413 1.4944
4.64 1.3990 1.5413 1.4963
4.66 1.3731 1.5376 1.5004
4.68 1.3513 1.5315 1.5074
4.70 1.3355 1.5246 1.5178
4.72 1.3262 1.5185 1.5314
4.74 1.3225 1.5140 1.5475
4.76 1.3231 1.5113 1.5651
4.78 1.3262 1.5105 1.5831
4.80 1.3309 1.5114 1.6006
4.82 1.3365 1.5148 1.6172
4.84 1.3427 1.5214 1.6331
4.86 1.3493 1.5329 1.6488
4.88 1.3553 1.5504 1.6650
4.90 1.3594 1.5752 1.6823
4.92 1.3604 1.6076 1.7014
4.94 1.3572 1.6470 1.7225
4.96 1.3495 1.6921 1.7459
4.98 1.3383 1.7405 1.7718
5.00 1.3252 1.7903 1.8004
5.02 1.3128 1.8394 1.8319
5.04 1.3039 1.8873 1.8662
5.06 1.3011 1.9339 1.9035
5.08 1.3060 1.9802 1.9438
5.10 1.3189 2.0274 1.9878
5.12 1.3387 2.0761 2.0363
5.14 1.3633 2.1259 2.0904
5.16 1.3906 2.1751 2.1506
5.18 1.4195 2.2209 2.2161
5.20 1.4501 2.2601 2.2849
5.22 1.4834 2.2901 2.3538
5.24 1.5210 2.3097 2.4190
5.26 1.5648 2.3198 2.4775
5.28 1.6162 2.3231 2.5275
5.30 1.6767 2.3238 2.5691
5.32 1.7473 2.3264 2.6034
5.34 1.8284 2.3346 2.6324
5.36 1.9193 2.3512 2.6585
5.38 2.0169 2.3779 2.6841
5.40 2.1160 2.4157 2.7119
5.42 2.2103 2.4650 2.7451
5.44 2.2939 2.5253 2.7863
5.46 2.3635 2.5953 2.8378
5.48 2.4189 2.6726 2.9002
5.50 2.4634 2.7534 2.9719
5.52 2.5013 2.8333 3.0487
5.54 2.5365 2.9084 3.1251
5.56 2.5715 2.9759 3.1950
5.58 2.6072 3.0353 3.2534
5.60 2.6435 3.0880 3.2980
5.62 2.6804 3.1366 3.3298
5.64 2.7184 3.1844 3.3523
5.66 2.7593 3.2334 3.3704
5.68 2.8066 3.2846 3.3887
5.70 2.8658 3.3377 3.4100
5.72 2.9443 3.3923 3.4353
5.74 3.0495 3.4485 3.4633
5.76 3.1865 3.5074 3.4918
5.78 3.3548 3.5707 3.5180
5.80 3.5474 3.6403 3.5393
5.82 3.7514 3.7170 3.5533
5.84 3.9525 3.8000 3.5587
5.86 4.1402 3.8869 3.5557
5.88 4.3112 3.9740 3.5460
5.90 4.4703 4.0573 3.5330
5.92 4.6270 4.1329 3.5208
5.94 4.7897 4.1983 3.5134
5.96 4.9602 4.2514 3.5138
5.98 5.1319 4.2912 3.5233
6.00 5.2916 4.3173 3.5416
6.02 5.4238 4.3298 3.5670
6.04 5.5160 4.3291 3.5970
6.06 5.5621 4.3155 3.6291
6.08 5.5627 4.2898 3.6607
6.10 5.5230 4.2526 3.6897
6.12 5.4506 4.2052 3.7137
6.14 5.3530 4.1497 3.7309
6.16 5.2360 4.0889 3.7395
6.18 5.1034 4.0264 3.7385
6.20 4.9584 3.9660 3.7281
6.22 4.8045 3.9107 3.7096
6.24 4.6470 3.8622 3.6848
6.26 4.4937 3.8203 3.6560
6.28 4.3541 3.7838 3.6246
6.30 4.2363 3.7513 3.5914
6.32 4.1447 3.7217 3.5567
6.34 4.0786 3.6949 3.5212
6.36 4.0324 3.6712 3.4863
6.38 3.9979 3.6503 3.4539
6.40 3.9676 3.6310 3.4265
6.42 3.9366 3.6115 3.4061
6.44 3.9027 3.5899 3.3938
6.46 3.8656 3.5653 3.3893
6.48 3.8249 3.5385 3.3912
6.50 3.7801 3.5117 3.3974
6.52 3.7307 3.4884 3.4057
6.54 3.6772 3.4716 3.4145
6.56 3.6213 3.4633 3.4229
6.58 3.5649 3.4638 3.4310
6.60 3.5086 3.4715 3.4398
6.62 3.4516 3.4831 3.4507
6.64 3.3927 3.4945 3.4648
6.66 3.3325 3.5015 3.4826
6.68 3.2748 3.5002 3.5029
6.70 3.2266 3.4881 3.5238
6.72 3.1958 3.4644 3.5422
6.74 3.1881 3.4301 3.5553
6.76 3.2038 3.3882 3.5611
6.78 3.2372 3.3435 3.5583
6.80 3.2775 3.3011 3.5468
6.82 3.3128 3.2653 3.5269
```

Each is summed from zero, a row standing for 0.01 eV on either side, and the table gives the photon energy by which the area reaches each value. Areas are used since the mesh leaves spikes in the curve itself.

| Area under ε₂ from zero (eV) | Reached at rest by (eV) | At 300 K, pattern 1 (eV) | At 300 K, pattern 2 (eV) | Shift (meV) |
| --- | --- | --- | --- | --- |
| 0.01 | 3.075 | 2.688 | 2.784 | −339 ± 48 |
| 0.03 | 3.210 | 2.821 | 2.921 | −339 ± 50 |
| 0.1 | 3.405 | 3.048 | 3.120 | −321 ± 36 |
| 0.3 | 3.653 | 3.354 | 3.397 | −278 ± 21 |
| 1 | 4.148 | 3.945 | 3.930 | −210 ± 7 |
| 3 | 5.480 | 5.218 | 5.179 | −282 ± 19 |

The area in each window, in eV, shows how the motion changes the absorption there.

| Window (eV) | At rest | At 300 K |
| --- | --- | --- |
| 2.0 to 2.5 | 0.0000 | 0.0007 ± 0.0006 |
| 2.5 to 3.0 | 0.0053 | 0.0652 ± 0.0142 |
| 3.0 to 3.5 | 0.1522 | 0.3601 ± 0.0022 |
| 3.5 to 4.0 | 0.6317 | 0.6629 ± 0.0319 |
| 4.0 to 4.5 | 0.7277 | 0.7247 ± 0.0236 |
| 4.5 to 5.0 | 0.6884 | 0.7850 ± 0.0079 |
| 5.0 to 5.5 | 0.8435 | 1.1603 ± 0.0318 |
| 5.5 to 6.0 | 1.7357 | 1.7372 ± 0.0313 |
| 6.0 to 6.5 | 2.3302 | 1.8723 ± 0.0811 |

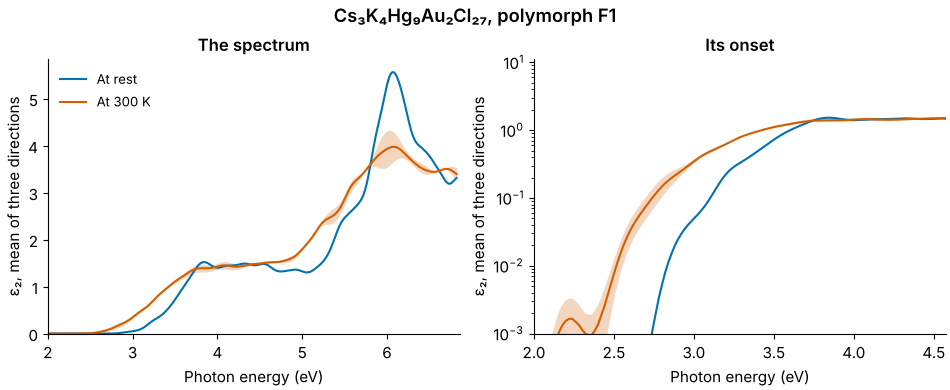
The imaginary part of the permittivity in a supercell of 90 atoms, at rest and displaced as at 300 K, on a linear and a logarithmic scale. The shading spans the two pairs of arrangements. Both curves have the same Gaussian smearing of 0.1 eV.

### Limits

The mesh's least gap at rest is 2.86 eV, against 2.72 eV at the wave vectors where the gap's shift is followed. A mesh this coarse can leave false peaks in either curve, and no finer one was tried.

The smallest areas can follow the smearing's tail and each arrangement's outermost levels, whose least gaps on the mesh are 2.21, 2.58, 2.60 and 2.59 eV. Those depend on the supercell's size, so these shifts aren't the gap's.

Electrons and holes don't interact, the gap is that of r²SCAN+rVV10, and spin–orbit coupling, thermal expansion and polar waves longer than the supercell are left out.

The bars are half the difference between two pairs of arrangements, and at least one in the last digit. They cover sampling alone, and two pairs can agree by chance.

The displacements are those of PET-MAD's harmonic phonons, and DFT's restoring work on them is 1.12 times the harmonic one.

### Wall time and hardware

VASP, r²SCAN+rVV10, self-consistent density and optical spectrum of a supercell of 90 atoms: a median of 51 min of wall time each (32 to 76 over 5 runs, to the nearest minute), on 60 virtual x86-64 CPUs of shared hosts, with one rank on each or on every other one
